# The search for the structures of Cs15Na3Nb2V2AsPO24

The nominal charges in Cs15Na3Nb2V2AsPO24 are Cs +1, Na +1, Nb +5, V +5, As +5, P +5 and O -2. A search relaxed 30540 starts, in cells of up to 48 atoms, and found 3426 distinct states, numbered from the lowest. These energies come from a learned interatomic potential, not from DFT, and are for static structures at zero pressure. They are in meV per atom above the lowest state. A structure is given by its space group, its conventional cell in Å and degrees, and one atom of each site, with its Wyckoff position and fractional coordinates. Wave vectors and meshes refer to the primitive cell that was calculated, which isn't always the one printed. An atom's neighbours are those within 1.2 times the distance of its nearest, with each distance scaled by the two atoms' covalent radii, and any within the sum of those radii.

## The course of the search

Of the states, 121 lie within 5 meV/atom of the lowest, 447 within 10, 1803 within 25, 2490 within 50 and 2937 within 100. After the first search, 3 more lineages each began from starts of their own, and then all were merged. Before the merger the first search ended at +5.3 meV/atom, and the others at +5.3, 0.0 and 0.0. No start reached the lowest state directly: it came from changing or reordering another. Within 50 meV/atom of it, starts reached 2443 states, 1931 of them only once and 163 twice. By the Chao1 estimate about 11362 more in that range were missed.

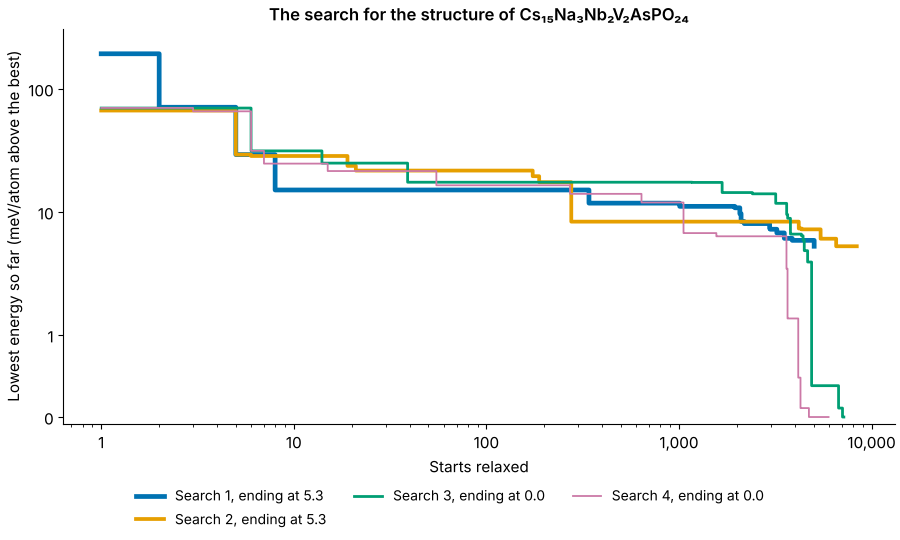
The lowest energy against the number of starts in 4 independent searches, which ended at 5.3, 5.3, 0.0 and 0.0 meV/atom above the lowest state. The first search's last step came from reordering its atoms. They were then merged, and 3,960 more starts, not shown, found nothing lower. The energy axis is linear up to 1 meV/atom and logarithmic above.

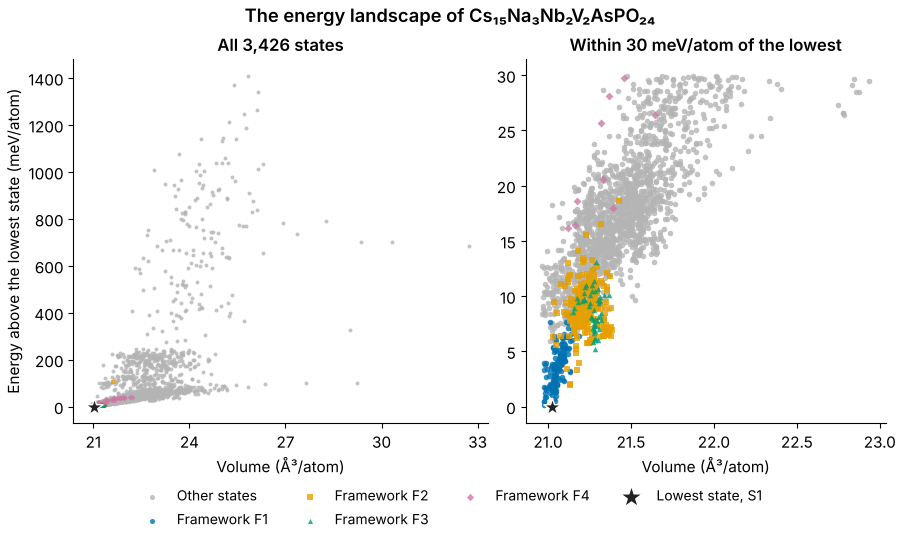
The energy and volume of the 3,426 states that the search relaxed fully, of which 1,999 lie within 30 meV/atom of the lowest. The lowest, S1, has space group P1 and 21.02 Å³/atom. Only the lower starts were followed to the end, so high states are under-counted. A framework's colour marks any state that loosely matches its geometry, in a cell of any size.

## The low-lying structures

S1, with 48 atoms in the cell that was calculated:
P1; a 8.444, b 8.718, c 14.242, α 89.3, β 74.3, γ 88.4
Cs 0.589 0.518 0.791
Cs 0.073 0.496 0.845
Cs 0.696 0.267 0.004
Cs 0.959 0.791 0.664
Cs 0.569 0.000 0.827
Cs 0.916 0.480 0.193
Cs 0.751 0.989 0.491
Cs 0.142 0.191 0.350
Cs 0.288 0.704 0.058
Cs 0.917 0.013 0.164
Cs 0.255 0.517 0.490
Cs 0.078 0.976 0.873
Cs 0.741 0.526 0.488
Cs 0.356 0.239 0.661
Cs 0.537 0.793 0.302
Na 0.274 0.971 0.515
Na 0.405 0.049 0.139
Na 0.425 0.442 0.201
Nb 0.902 0.254 0.664
Nb 0.744 0.738 0.015
V 0.102 0.765 0.323
V 0.582 0.253 0.337
As 0.242 0.237 0.008
P 0.428 0.765 0.637
O 0.953 0.460 0.649
O 0.459 0.772 0.524
O 0.281 0.044 0.009
O 0.953 0.725 0.032
O 0.617 0.582 0.086
O 0.696 0.232 0.646
O 0.648 0.926 0.058
O 0.055 0.137 0.573
O 0.289 0.309 0.107
O 0.768 0.724 0.882
O 0.783 0.217 0.335
O 0.189 0.584 0.292
O 0.900 0.765 0.320
O 0.041 0.269 0.015
O 0.114 0.815 0.437
O 0.358 0.311 0.903
O 0.552 0.448 0.335
O 0.208 0.896 0.239
O 0.894 0.196 0.791
O 0.350 0.611 0.676
O 0.310 0.901 0.681
O 0.451 0.173 0.440
O 0.595 0.779 0.661
O 0.540 0.182 0.234
Cs has 5 to 9 O at 2.82–3.71 Å (uncounted ones from 3.44); Na has 5 O at 2.30–2.53 Å; Nb has 4 O at 1.84–1.86 Å; V has 4 O at 1.71–1.73 Å; As has 4 O at 1.69–1.70 Å; P has 4 O at 1.55–1.56 Å.
Volume 21.02 Å³/atom. Energy 0.0 meV/atom.
By those neighbours, the Cs polyhedra share corners, edges and faces with one another and form a three-dimensional network; the Na polyhedra share edges with one another and form isolated groups; no two Nb share an anion; no two V share an anion; no two As share an anion; no two P share an anion. All the bonds between cations and anions together form a three-dimensional network.

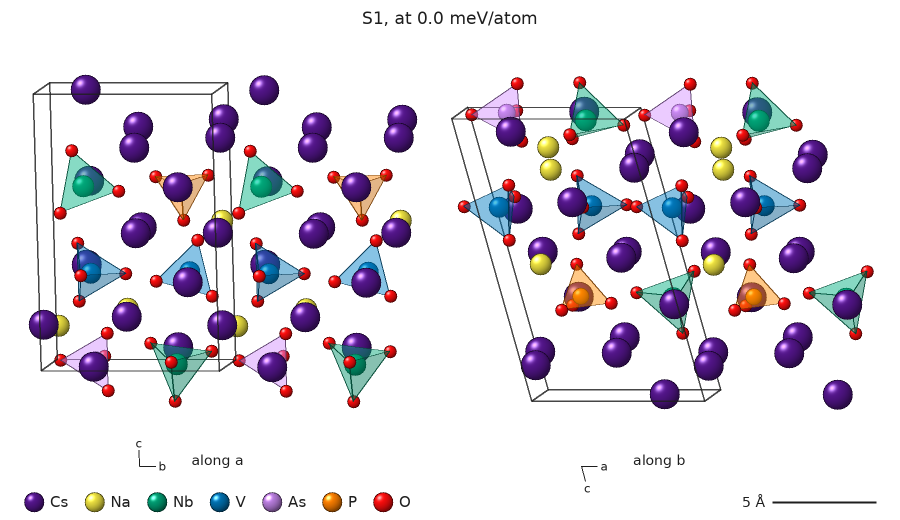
S1, at 0.0 meV/atom, seen along a (left) and along b (right), with its conventional cell outlined. Polyhedra are drawn round Nb, V, As and P, and the bonds of Cs and Na are left out.

S2, with 48 atoms in the cell that was calculated:
P1; a 8.446, b 8.724, c 14.234, α 89.3, β 74.2, γ 88.3
Cs 0.593 0.508 0.819
Cs 0.077 0.481 0.874
Cs 0.706 0.209 0.000
Cs 0.973 0.734 0.662
Cs 0.587 0.025 0.792
Cs 0.925 0.475 0.177
Cs 0.747 0.990 0.502
Cs 0.414 0.482 0.174
Cs 0.127 0.213 0.363
Cs 0.308 0.761 0.005
Cs 0.914 0.014 0.173
Cs 0.099 0.001 0.838
Cs 0.747 0.523 0.474
Cs 0.377 0.300 0.606
Cs 0.529 0.807 0.315
Na 0.259 0.950 0.524
Na 0.389 0.028 0.152
Na 0.237 0.558 0.462
Nb 0.921 0.263 0.650
Nb 0.763 0.746 0.001
V 0.564 0.235 0.342
V 0.422 0.765 0.658
As 0.084 0.749 0.328
P 0.239 0.235 0.029
O 0.046 0.418 0.578
O 0.369 0.686 0.561
O 0.355 0.097 0.986
O 0.968 0.768 0.021
O 0.714 0.541 0.014
O 0.711 0.276 0.634
O 0.609 0.860 0.093
O 0.017 0.075 0.606
O 0.208 0.230 0.141
O 0.773 0.808 0.874
O 0.765 0.235 0.346
O 0.114 0.556 0.329
O 0.885 0.784 0.329
O 0.073 0.222 0.004
O 0.126 0.817 0.429
O 0.319 0.388 0.988
O 0.475 0.415 0.373
O 0.213 0.828 0.228
O 0.898 0.276 0.783
O 0.309 0.698 0.769
O 0.384 0.960 0.655
O 0.458 0.103 0.425
O 0.627 0.731 0.650
O 0.554 0.185 0.227
Cs has 5 to 9 O at 2.82–3.60 Å (uncounted ones from 3.42); Na has 5 O at 2.30–2.57 Å; Nb has 4 O at 1.84–1.86 Å; V has 4 O at 1.71–1.73 Å; As has 4 O at 1.69–1.70 Å; P has 4 O at 1.55–1.56 Å.
Volume 21.02 Å³/atom. Energy +0.1 meV/atom.
By those neighbours, the Cs polyhedra share corners, edges and faces with one another and form a three-dimensional network; the Na polyhedra share edges with one another and form isolated groups; no two Nb share an anion; no two V share an anion; no two As share an anion; no two P share an anion. All the bonds between cations and anions together form a three-dimensional network.

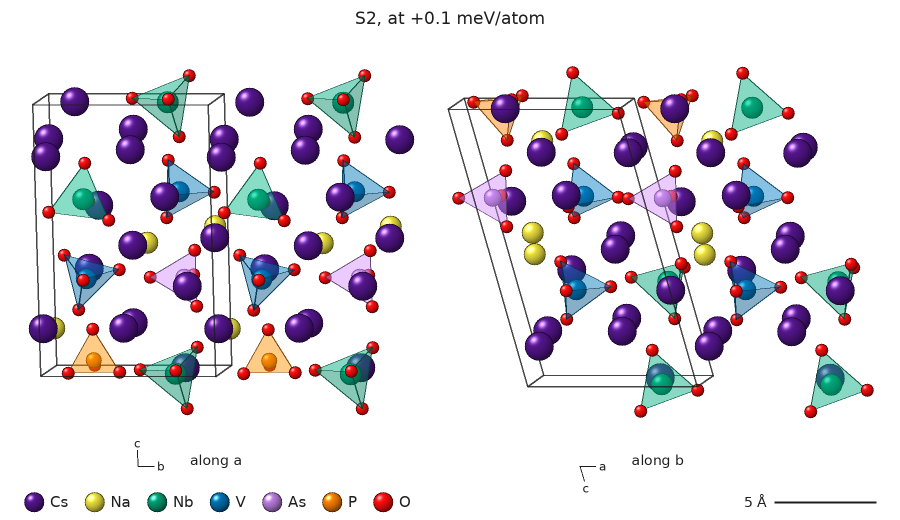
S2, at +0.1 meV/atom, seen along a (left) and along b (right), with its conventional cell outlined. Polyhedra are drawn round Nb, V, As and P, and the bonds of Cs and Na are left out.

S3, with 48 atoms in the cell that was calculated:
P1; a 8.447, b 8.655, c 14.318, α 89.2, β 74.2, γ 88.3
Cs 0.014 0.235 0.505
Cs 0.834 0.735 0.838
Cs 0.171 0.746 0.173
Cs 0.002 0.754 0.502
Cs 0.840 0.275 0.809
Cs 0.154 0.237 0.211
Cs 0.391 0.517 0.333
Cs 0.610 0.552 0.649
Cs 0.054 0.478 0.998
Cs 0.680 0.257 0.159
Cs 0.495 0.244 0.502
Cs 0.676 0.772 0.128
Cs 0.794 0.959 0.335
Cs 0.211 0.954 0.692
Cs 0.459 0.050 0.951
Na 0.480 0.776 0.480
Na 0.326 0.310 0.798
Na 0.343 0.702 0.863
Nb 0.006 0.011 0.984
Nb 0.653 0.993 0.674
V 0.845 0.494 0.334
V 0.171 0.499 0.662
As 0.506 0.514 0.995
P 0.323 0.987 0.361
O 0.700 0.600 0.419
O 0.969 0.537 0.664
O 0.392 0.442 0.102
O 0.037 0.517 0.350
O 0.214 0.569 0.764
O 0.708 0.481 0.987
O 0.200 0.302 0.663
O 0.096 0.817 0.947
O 0.801 0.301 0.348
O 0.300 0.577 0.558
O 0.135 0.164 0.911
O 0.850 0.549 0.217
O 0.291 0.979 0.473
O 0.639 0.933 0.552
O 0.797 0.026 0.967
O 0.446 0.853 0.317
O 0.870 0.987 0.676
O 0.982 0.030 0.116
O 0.568 0.192 0.702
O 0.455 0.440 0.899
O 0.158 0.968 0.336
O 0.536 0.856 0.766
O 0.468 0.708 0.994
O 0.396 0.145 0.323
Cs has 5 to 8 O at 2.84–3.62 Å (uncounted ones from 3.57); Na has 5 O at 2.29–2.53 Å; Nb has 4 O at 1.84–1.86 Å; V has 4 O at 1.71–1.73 Å; As has 4 O at 1.69–1.70 Å; P has 4 O at 1.55 Å.
Volume 20.98 Å³/atom. Energy +0.2 meV/atom.
By those neighbours, the Cs polyhedra share corners, edges and faces with one another and form a three-dimensional network; the Na polyhedra share edges with one another and form isolated groups; no two Nb share an anion; no two V share an anion; no two As share an anion; no two P share an anion. All the bonds between cations and anions together form a three-dimensional network.

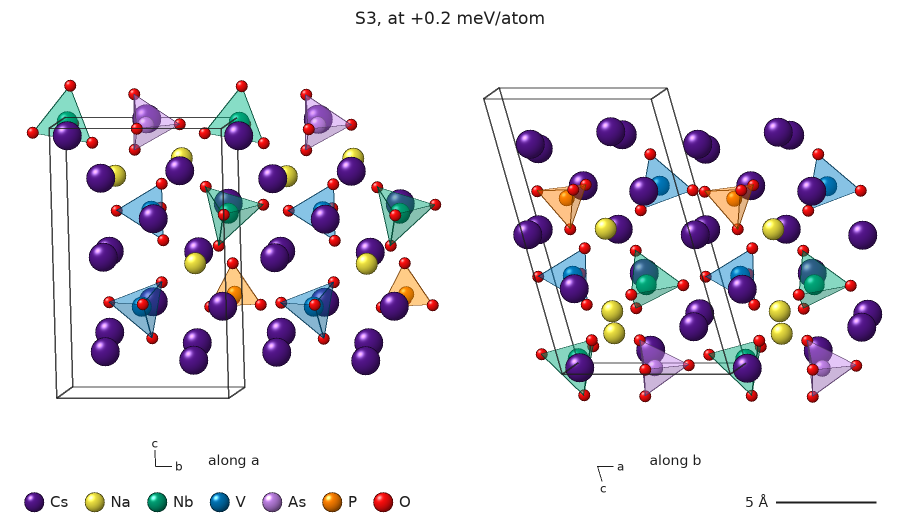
S3, at +0.2 meV/atom, seen along a (left) and along b (right), with its conventional cell outlined. Polyhedra are drawn round Nb, V, As and P, and the bonds of Cs and Na are left out.

S4, with 48 atoms in the cell that was calculated:
P1; a 8.452, b 8.656, c 14.315, α 89.2, β 74.1, γ 88.2
Cs 0.012 0.260 0.493
Cs 0.165 0.736 0.174
Cs 0.006 0.772 0.462
Cs 0.171 0.276 0.145
Cs 0.831 0.242 0.836
Cs 0.721 0.517 0.670
Cs 0.389 0.475 0.333
Cs 0.948 0.549 0.984
Cs 0.506 0.746 0.507
Cs 0.347 0.235 0.840
Cs 0.486 0.235 0.546
Cs 0.334 0.757 0.836
Cs 0.126 0.957 0.668
Cs 0.790 0.054 0.284
Cs 0.542 0.960 0.026
Na 0.811 0.775 0.817
Na 0.655 0.308 0.130
Na 0.673 0.700 0.195
Nb 0.985 0.991 0.008
Nb 0.337 0.010 0.319
V 0.177 0.494 0.669
V 0.836 0.515 0.331
As 0.503 0.500 0.996
P 0.657 0.986 0.696
O 0.369 0.518 0.686
O 0.041 0.480 0.321
O 0.631 0.578 0.895
O 0.182 0.552 0.552
O 0.799 0.711 0.328
O 0.304 0.537 0.998
O 0.778 0.433 0.237
O 0.868 0.853 0.100
O 0.135 0.300 0.681
O 0.725 0.449 0.443
O 0.900 0.190 0.037
O 0.031 0.598 0.755
O 0.779 0.852 0.652
O 0.427 0.815 0.281
O 0.201 0.986 0.011
O 0.492 0.968 0.670
O 0.128 0.024 0.303
O 0.973 0.932 0.887
O 0.315 0.031 0.451
O 0.532 0.305 0.997
O 0.624 0.979 0.808
O 0.465 0.162 0.244
O 0.545 0.568 0.097
O 0.731 0.144 0.658
Cs has 5 to 8 O at 2.86–3.65 Å (uncounted ones from 3.58); Na has 5 O at 2.28–2.56 Å; Nb has 4 O at 1.84–1.86 Å; V has 4 O at 1.72–1.73 Å; As has 4 O at 1.69–1.70 Å; P has 4 O at 1.55 Å.
Volume 20.97 Å³/atom. Energy +0.4 meV/atom.
By those neighbours, the Cs polyhedra share corners, edges and faces with one another and form a three-dimensional network; the Na polyhedra share edges with one another and form isolated groups; no two Nb share an anion; no two V share an anion; no two As share an anion; no two P share an anion. All the bonds between cations and anions together form a three-dimensional network.

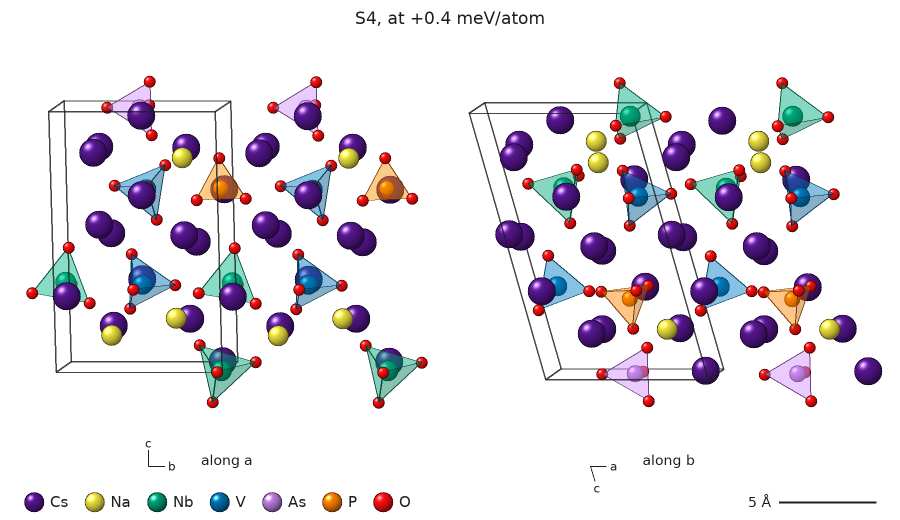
S4, at +0.4 meV/atom, seen along a (left) and along b (right), with its conventional cell outlined. Polyhedra are drawn round Nb, V, As and P, and the bonds of Cs and Na are left out.

S5, with 48 atoms in the cell that was calculated:
P1; a 8.423, b 8.663, c 14.364, α 89.6, β 74.6, γ 89.0
Cs 0.501 0.763 0.484
Cs 0.660 0.237 0.171
Cs 0.518 0.259 0.447
Cs 0.669 0.776 0.144
Cs 0.329 0.732 0.845
Cs 0.615 0.463 0.662
Cs 0.294 0.553 0.280
Cs 0.042 0.465 0.037
Cs 0.019 0.252 0.502
Cs 0.839 0.729 0.846
Cs 0.989 0.750 0.541
Cs 0.826 0.272 0.844
Cs 0.225 0.029 0.684
Cs 0.890 0.982 0.328
Cs 0.450 0.050 0.991
Na 0.315 0.278 0.838
Na 0.161 0.813 0.133
Na 0.178 0.202 0.195
Nb 0.840 0.515 0.318
Nb 0.680 0.001 0.672
V 0.156 0.493 0.688
V 0.483 0.491 0.014
As 0.003 0.001 0.999
P 0.338 0.009 0.316
O 0.964 0.480 0.670
O 0.631 0.527 0.301
O 0.477 0.442 0.899
O 0.283 0.355 0.620
O 0.933 0.324 0.279
O 0.684 0.489 0.020
O 0.969 0.668 0.245
O 0.038 0.069 0.102
O 0.229 0.675 0.657
O 0.818 0.536 0.449
O 0.034 0.807 0.001
O 0.138 0.463 0.810
O 0.689 0.048 0.544
O 0.299 0.185 0.323
O 0.806 0.035 0.996
O 0.886 0.031 0.689
O 0.520 0.981 0.316
O 0.137 0.081 0.902
O 0.224 0.924 0.402
O 0.398 0.673 0.043
O 0.527 0.122 0.759
O 0.309 0.952 0.219
O 0.373 0.358 0.095
O 0.632 0.795 0.693
Cs has 5 to 8 O at 2.83–3.69 Å (uncounted ones from 3.52); Na has 4 or 5 O at 2.27–2.52 Å; Nb has 4 O at 1.84–1.86 Å; V has 4 O at 1.71–1.73 Å; As has 4 O at 1.69–1.70 Å; P has 4 O at 1.54–1.55 Å.
Volume 21.04 Å³/atom. Energy +0.5 meV/atom.
By those neighbours, the Cs polyhedra share corners, edges and faces with one another and form a three-dimensional network; the Na polyhedra share edges with one another and form isolated groups; no two Nb share an anion; no two V share an anion; no two As share an anion; no two P share an anion. All the bonds between cations and anions together form a three-dimensional network.

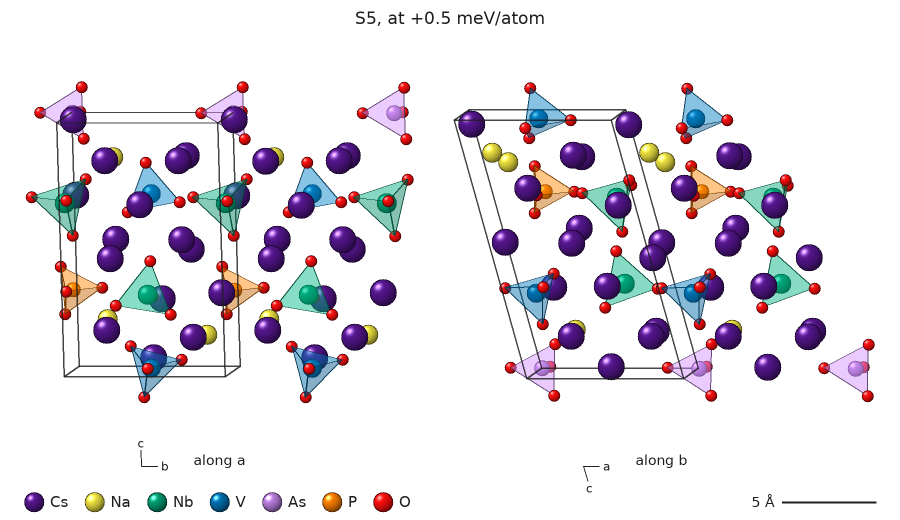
S5, at +0.5 meV/atom, seen along a (left) and along b (right), with its conventional cell outlined. Polyhedra are drawn round Nb, V, As and P, and the bonds of Cs and Na are left out.

S6, with 48 atoms in the cell that was calculated:
P1; a 8.448, b 8.656, c 14.331, α 89.2, β 74.0, γ 87.9
Cs 0.599 0.516 0.788
Cs 0.075 0.494 0.841
Cs 0.695 0.277 0.998
Cs 0.958 0.788 0.664
Cs 0.577 0.002 0.826
Cs 0.914 0.477 0.189
Cs 0.749 0.997 0.496
Cs 0.142 0.200 0.350
Cs 0.294 0.698 0.049
Cs 0.918 0.018 0.159
Cs 0.259 0.511 0.496
Cs 0.075 0.982 0.870
Cs 0.740 0.519 0.491
Cs 0.367 0.238 0.664
Cs 0.541 0.801 0.308
Na 0.268 0.979 0.521
Na 0.410 0.052 0.135
Na 0.429 0.445 0.202
Nb 0.747 0.742 0.014
Nb 0.100 0.762 0.324
V 0.247 0.238 0.001
V 0.582 0.253 0.337
As 0.907 0.259 0.664
P 0.429 0.766 0.638
O 0.951 0.449 0.651
O 0.459 0.775 0.526
O 0.283 0.041 0.004
O 0.956 0.727 0.031
O 0.619 0.590 0.088
O 0.717 0.238 0.648
O 0.657 0.937 0.050
O 0.049 0.153 0.581
O 0.305 0.318 0.096
O 0.771 0.720 0.882
O 0.784 0.214 0.334
O 0.185 0.562 0.297
O 0.883 0.767 0.322
O 0.042 0.275 0.012
O 0.113 0.822 0.446
O 0.359 0.303 0.890
O 0.554 0.450 0.335
O 0.216 0.899 0.232
O 0.902 0.203 0.779
O 0.355 0.609 0.675
O 0.307 0.901 0.683
O 0.452 0.176 0.440
O 0.595 0.782 0.662
O 0.539 0.184 0.235
Cs has 5 to 8 O at 2.87–3.67 Å (uncounted ones from 3.59); Na has 5 O at 2.28–2.55 Å; Nb has 4 O at 1.84–1.86 Å; V has 4 O at 1.71–1.73 Å; As has 4 O at 1.69–1.70 Å; P has 4 O at 1.55 Å.
Volume 20.98 Å³/atom. Energy +0.5 meV/atom.
By those neighbours, the Cs polyhedra share corners, edges and faces with one another and form a three-dimensional network; the Na polyhedra share edges with one another and form isolated groups; no two Nb share an anion; no two V share an anion; no two As share an anion; no two P share an anion. All the bonds between cations and anions together form a three-dimensional network.

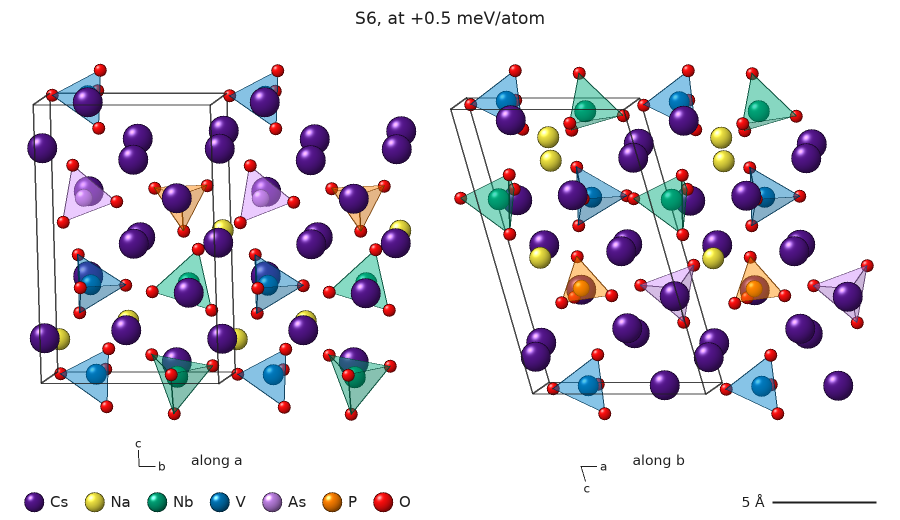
S6, at +0.5 meV/atom, seen along a (left) and along b (right), with its conventional cell outlined. Polyhedra are drawn round Nb, V, As and P, and the bonds of Cs and Na are left out.

S7, with 48 atoms in the cell that was calculated:
P1; a 8.438, b 8.710, c 14.271, α 89.3, β 74.4, γ 88.5
Cs 0.590 0.512 0.815
Cs 0.076 0.492 0.869
Cs 0.709 0.212 0.996
Cs 0.969 0.731 0.658
Cs 0.590 0.014 0.787
Cs 0.918 0.477 0.182
Cs 0.744 0.985 0.503
Cs 0.415 0.485 0.178
Cs 0.126 0.208 0.367
Cs 0.309 0.762 0.010
Cs 0.910 0.013 0.176
Cs 0.098 0.994 0.832
Cs 0.746 0.524 0.475
Cs 0.377 0.297 0.611
Cs 0.523 0.811 0.319
Na 0.261 0.950 0.529
Na 0.396 0.030 0.154
Na 0.245 0.561 0.466
Nb 0.922 0.262 0.650
Nb 0.764 0.746 0.002
V 0.084 0.749 0.330
V 0.563 0.237 0.346
As 0.238 0.239 0.026
P 0.421 0.761 0.652
O 0.050 0.416 0.578
O 0.383 0.698 0.559
O 0.371 0.093 0.978
O 0.971 0.774 0.018
O 0.717 0.541 0.021
O 0.713 0.275 0.633
O 0.612 0.863 0.093
O 0.016 0.072 0.611
O 0.204 0.229 0.149
O 0.770 0.798 0.874
O 0.765 0.235 0.349
O 0.115 0.554 0.332
O 0.882 0.784 0.331
O 0.057 0.221 0.999
O 0.124 0.819 0.434
O 0.320 0.411 0.986
O 0.479 0.419 0.375
O 0.216 0.829 0.229
O 0.898 0.281 0.782
O 0.310 0.687 0.744
O 0.385 0.938 0.655
O 0.455 0.107 0.429
O 0.604 0.731 0.648
O 0.552 0.186 0.231
Cs has 5 to 9 O at 2.82–3.62 Å (uncounted ones from 3.53); Na has 5 O at 2.29–2.63 Å; Nb has 4 O at 1.84–1.86 Å; V has 4 O at 1.71–1.73 Å; As has 4 O at 1.69–1.70 Å; P has 4 O at 1.54–1.56 Å.
Volume 21.03 Å³/atom. Energy +0.7 meV/atom.
By those neighbours, the Cs polyhedra share corners, edges and faces with one another and form a three-dimensional network; the Na polyhedra share edges with one another and form isolated groups; no two Nb share an anion; no two V share an anion; no two As share an anion; no two P share an anion. All the bonds between cations and anions together form a three-dimensional network.

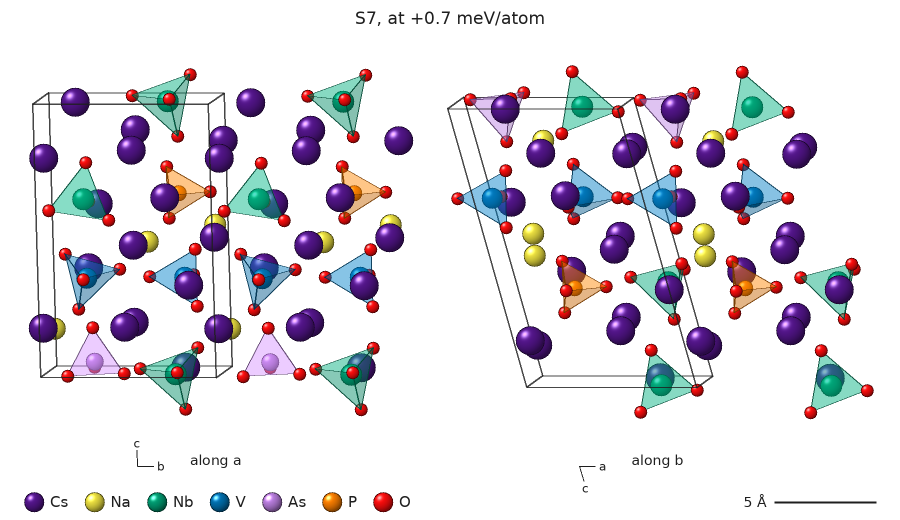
S7, at +0.7 meV/atom, seen along a (left) and along b (right), with its conventional cell outlined. Polyhedra are drawn round Nb, V, As and P, and the bonds of Cs and Na are left out.

S8, with 48 atoms in the cell that was calculated:
P1; a 8.471, b 8.664, c 14.279, α 89.2, β 74.1, γ 88.4
Cs 0.003 0.252 0.502
Cs 0.850 0.727 0.845
Cs 0.991 0.727 0.544
Cs 0.837 0.254 0.844
Cs 0.285 0.546 0.287
Cs 0.626 0.451 0.674
Cs 0.038 0.454 0.035
Cs 0.511 0.742 0.491
Cs 0.666 0.237 0.179
Cs 0.512 0.275 0.460
Cs 0.320 0.741 0.841
Cs 0.673 0.766 0.150
Cs 0.879 0.968 0.335
Cs 0.225 0.017 0.665
Cs 0.439 0.048 0.991
Na 0.153 0.805 0.138
Na 0.168 0.200 0.203
Na 0.307 0.275 0.821
Nb 0.481 0.490 0.013
Nb 0.677 0.989 0.672
V 0.997 0.997 0.004
V 0.839 0.509 0.320
As 0.333 0.011 0.334
P 0.156 0.484 0.697
O 0.644 0.522 0.305
O 0.994 0.460 0.671
O 0.394 0.687 0.044
O 0.820 0.533 0.442
O 0.224 0.644 0.661
O 0.697 0.485 0.015
O 0.122 0.475 0.810
O 0.028 0.801 0.004
O 0.922 0.328 0.287
O 0.284 0.354 0.653
O 0.126 0.078 0.901
O 0.960 0.649 0.249
O 0.223 0.945 0.444
O 0.632 0.781 0.685
O 0.796 0.033 0.005
O 0.535 0.975 0.323
O 0.882 0.014 0.690
O 0.036 0.066 0.108
O 0.685 0.049 0.545
O 0.364 0.351 0.104
O 0.273 0.932 0.242
O 0.521 0.100 0.764
O 0.468 0.434 0.890
O 0.299 0.205 0.329
Cs has 5 to 8 O at 2.83–3.62 Å (uncounted ones from 3.43); Na has 5 O at 2.29–2.57 Å; Nb has 4 O at 1.84–1.86 Å; V has 4 O at 1.72–1.73 Å; As has 4 O at 1.69–1.70 Å; P has 4 O at 1.55 Å.
Volume 20.99 Å³/atom. Energy +0.8 meV/atom.
By those neighbours, the Cs polyhedra share corners, edges and faces with one another and form a three-dimensional network; the Na polyhedra share edges with one another and form isolated groups; no two Nb share an anion; no two V share an anion; no two As share an anion; no two P share an anion. All the bonds between cations and anions together form a three-dimensional network.

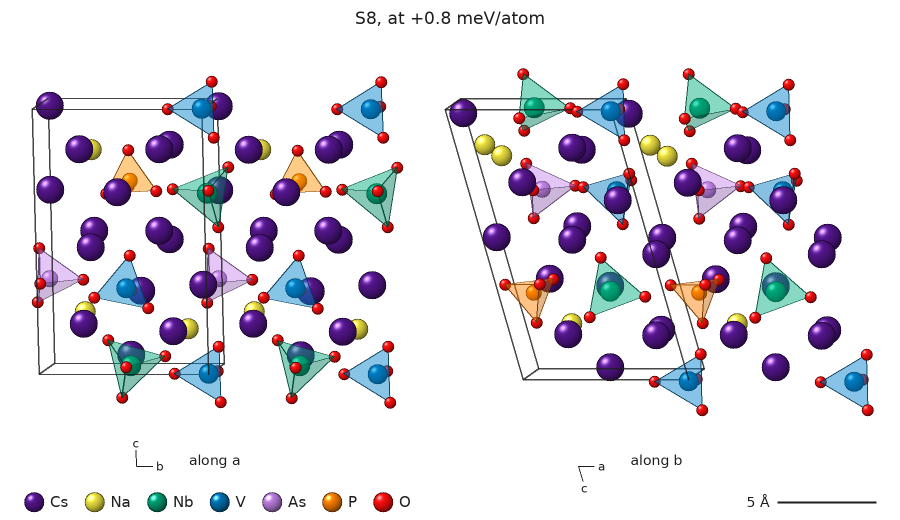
S8, at +0.8 meV/atom, seen along a (left) and along b (right), with its conventional cell outlined. Polyhedra are drawn round Nb, V, As and P, and the bonds of Cs and Na are left out.

S9, with 48 atoms in the cell that was calculated:
P1; a 8.468, b 8.671, c 14.275, α 89.2, β 74.0, γ 88.3
Cs 0.584 0.513 0.794
Cs 0.064 0.492 0.848
Cs 0.293 0.689 0.053
Cs 0.351 0.222 0.671
Cs 0.569 0.986 0.836
Cs 0.904 0.471 0.187
Cs 0.740 0.982 0.495
Cs 0.539 0.780 0.303
Cs 0.692 0.271 0.003
Cs 0.911 0.001 0.158
Cs 0.251 0.499 0.498
Cs 0.064 0.963 0.879
Cs 0.725 0.512 0.493
Cs 0.951 0.788 0.666
Cs 0.131 0.195 0.347
Na 0.270 0.966 0.514
Na 0.410 0.039 0.138
Na 0.426 0.435 0.203
Nb 0.094 0.750 0.326
Nb 0.898 0.249 0.667
V 0.244 0.227 0.004
V 0.738 0.730 0.019
As 0.579 0.241 0.335
P 0.418 0.756 0.641
O 0.348 0.597 0.678
O 0.056 0.141 0.573
O 0.654 0.911 0.052
O 0.038 0.263 0.016
O 0.306 0.312 0.095
O 0.581 0.778 0.667
O 0.278 0.031 0.010
O 0.452 0.763 0.528
O 0.618 0.590 0.090
O 0.353 0.289 0.890
O 0.878 0.754 0.322
O 0.547 0.435 0.335
O 0.777 0.205 0.334
O 0.933 0.716 0.033
O 0.450 0.159 0.434
O 0.755 0.705 0.897
O 0.182 0.553 0.295
O 0.541 0.176 0.232
O 0.293 0.887 0.685
O 0.942 0.457 0.656
O 0.889 0.185 0.793
O 0.105 0.805 0.449
O 0.694 0.226 0.647
O 0.211 0.890 0.235
Cs has 5 to 8 O at 2.83–3.65 Å (uncounted ones from 3.44); Na has 5 O at 2.29–2.62 Å; Nb has 4 O at 1.84–1.86 Å; V has 4 O at 1.72–1.73 Å; As has 4 O at 1.69–1.70 Å; P has 4 O at 1.55 Å.
Volume 20.98 Å³/atom. Energy +0.9 meV/atom.
By those neighbours, the Cs polyhedra share corners, edges and faces with one another and form a three-dimensional network; the Na polyhedra share edges with one another and form isolated groups; no two Nb share an anion; no two V share an anion; no two As share an anion; no two P share an anion. All the bonds between cations and anions together form a three-dimensional network.

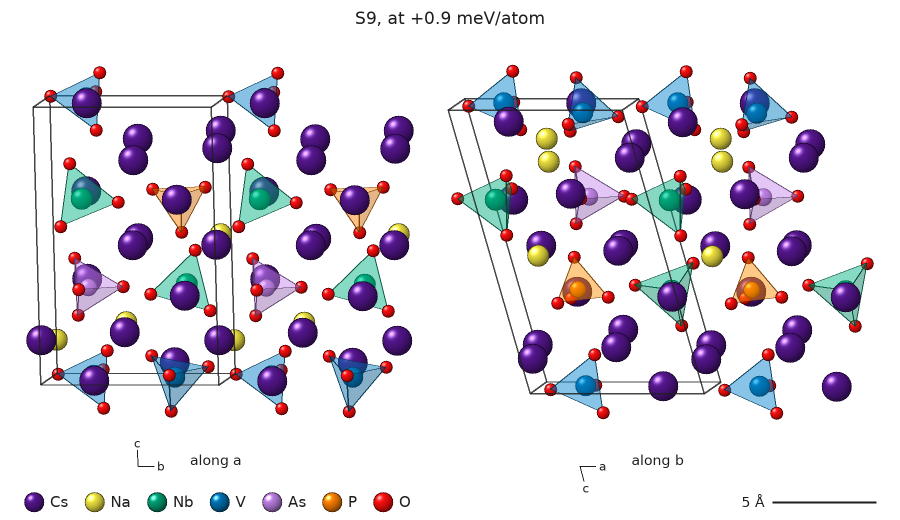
S9, at +0.9 meV/atom, seen along a (left) and along b (right), with its conventional cell outlined. Polyhedra are drawn round Nb, V, As and P, and the bonds of Cs and Na are left out.

S10, with 48 atoms in the cell that was calculated:
P1; a 8.430, b 8.622, c 14.423, α 89.6, β 74.5, γ 89.3
Cs 0.394 0.487 0.220
Cs 0.593 0.017 0.822
Cs 0.904 0.497 0.162
Cs 0.308 0.298 0.997
Cs 0.030 0.772 0.337
Cs 0.419 0.998 0.177
Cs 0.089 0.485 0.818
Cs 0.240 0.976 0.527
Cs 0.874 0.284 0.632
Cs 0.697 0.717 0.983
Cs 0.073 0.015 0.821
Cs 0.938 0.008 0.123
Cs 0.250 0.516 0.501
Cs 0.621 0.201 0.392
Cs 0.466 0.710 0.674
Na 0.761 0.938 0.538
Na 0.607 0.483 0.820
Na 0.743 0.552 0.478
Nb 0.076 0.237 0.353
Nb 0.243 0.754 0.993
V 0.765 0.259 0.978
V 0.433 0.262 0.656
As 0.578 0.743 0.351
P 0.911 0.752 0.668
O 0.986 0.429 0.394
O 0.606 0.802 0.457
O 0.701 0.072 0.004
O 0.038 0.724 0.974
O 0.398 0.637 0.904
O 0.285 0.225 0.370
O 0.290 0.962 0.975
O 0.948 0.083 0.426
O 0.774 0.298 0.859
O 0.233 0.702 0.120
O 0.232 0.261 0.650
O 0.877 0.687 0.575
O 0.090 0.719 0.670
O 0.959 0.277 0.993
O 0.883 0.930 0.667
O 0.635 0.388 0.053
O 0.543 0.398 0.576
O 0.789 0.678 0.757
O 0.100 0.220 0.222
O 0.624 0.550 0.343
O 0.702 0.838 0.257
O 0.521 0.081 0.626
O 0.379 0.772 0.349
O 0.438 0.310 0.770
Cs has 5 to 9 O at 2.81–3.69 Å (uncounted ones from 3.40); Na has 4 or 5 O at 2.27–2.49 Å; Nb has 4 O at 1.84–1.86 Å; V has 4 O at 1.71–1.73 Å; As has 4 O at 1.69–1.70 Å; P has 4 O at 1.55 Å.
Volume 21.05 Å³/atom. Energy +1.0 meV/atom.
By those neighbours, the Cs polyhedra share corners, edges and faces with one another and form a three-dimensional network; the Na polyhedra share edges with one another and form isolated groups; no two Nb share an anion; no two V share an anion; no two As share an anion; no two P share an anion. All the bonds between cations and anions together form a three-dimensional network.

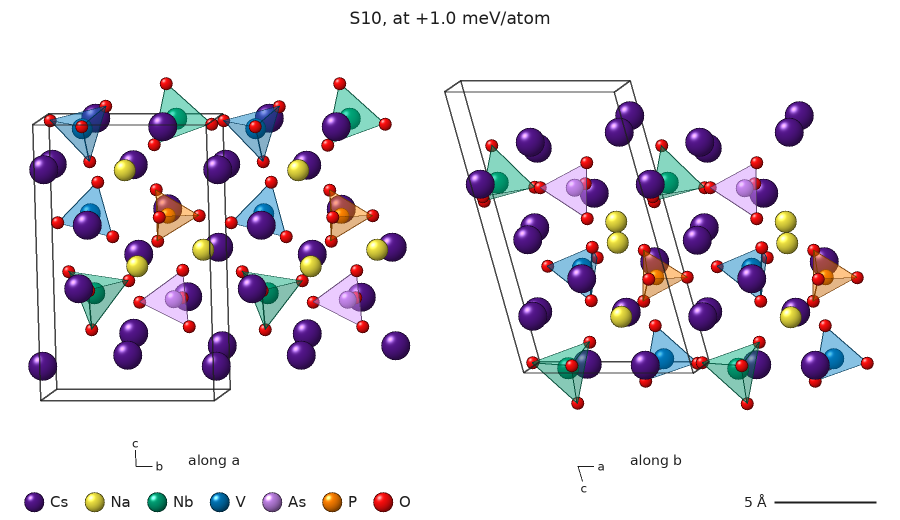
S10, at +1.0 meV/atom, seen along a (left) and along b (right), with its conventional cell outlined. Polyhedra are drawn round Nb, V, As and P, and the bonds of Cs and Na are left out.

S11, with 48 atoms in the cell that was calculated:
P1; a 8.445, b 8.735, c 14.226, α 89.2, β 74.1, γ 88.3
Cs 0.507 0.773 0.459
Cs 0.667 0.243 0.159
Cs 0.483 0.253 0.496
Cs 0.660 0.779 0.156
Cs 0.607 0.519 0.672
Cs 0.273 0.491 0.329
Cs 0.058 0.446 0.018
Cs 0.994 0.228 0.540
Cs 0.174 0.770 0.158
Cs 0.835 0.730 0.859
Cs 0.989 0.745 0.513
Cs 0.834 0.265 0.830
Cs 0.205 0.952 0.725
Cs 0.877 0.043 0.331
Cs 0.458 0.045 0.970
Na 0.321 0.299 0.808
Na 0.343 0.700 0.871
Na 0.192 0.224 0.181
Nb 0.819 0.507 0.332
Nb 0.661 0.990 0.682
V 0.159 0.489 0.675
V 0.500 0.505 0.004
As 0.023 0.019 0.990
P 0.345 0.019 0.304
O 0.955 0.523 0.683
O 0.614 0.487 0.313
O 0.456 0.435 0.901
O 0.197 0.294 0.677
O 0.971 0.389 0.241
O 0.701 0.468 0.001
O 0.871 0.711 0.317
O 0.036 0.070 0.102
O 0.274 0.558 0.565
O 0.809 0.448 0.459
O 0.111 0.843 0.959
O 0.209 0.568 0.774
O 0.686 0.978 0.549
O 0.228 0.155 0.348
O 0.823 0.017 0.989
O 0.870 0.978 0.699
O 0.512 0.032 0.329
O 0.127 0.148 0.908
O 0.266 0.865 0.344
O 0.471 0.701 0.002
O 0.564 0.178 0.726
O 0.377 0.024 0.191
O 0.369 0.427 0.107
O 0.536 0.835 0.753
Cs has 5 to 9 O at 2.82–3.58 Å (uncounted ones from 3.42); Na has 5 O at 2.28–2.60 Å; Nb has 4 O at 1.84–1.86 Å; V has 4 O at 1.72–1.73 Å; As has 4 O at 1.69–1.70 Å; P has 4 O at 1.55–1.56 Å.
Volume 21.02 Å³/atom. Energy +1.1 meV/atom.
By those neighbours, the Cs polyhedra share corners, edges and faces with one another and form a three-dimensional network; the Na polyhedra share edges with one another and form isolated groups; no two Nb share an anion; no two V share an anion; no two As share an anion; no two P share an anion. All the bonds between cations and anions together form a three-dimensional network.

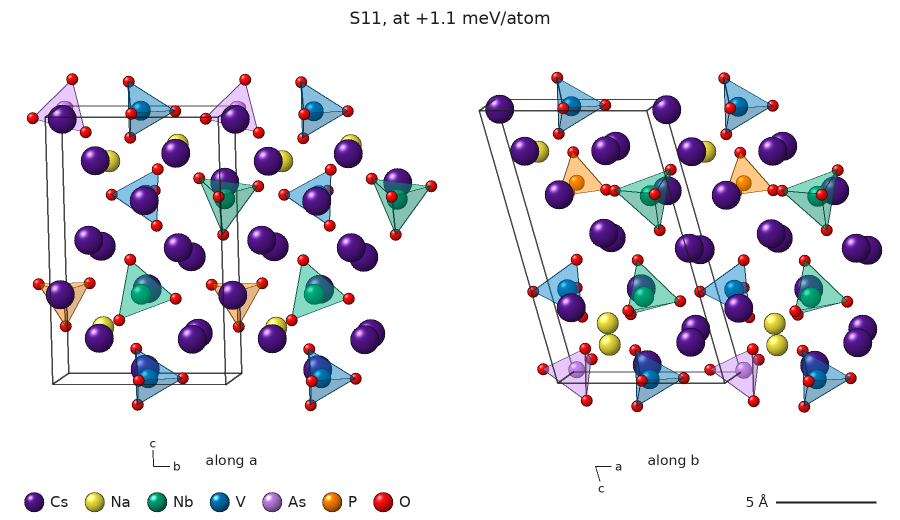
S11, at +1.1 meV/atom, seen along a (left) and along b (right), with its conventional cell outlined. Polyhedra are drawn round Nb, V, As and P, and the bonds of Cs and Na are left out.

S12, with 48 atoms in the cell that was calculated:
P1; a 8.419, b 8.597, c 14.465, α 89.5, β 74.4, γ 89.2
Cs 0.998 0.259 0.493
Cs 0.161 0.730 0.175
Cs 0.023 0.752 0.448
Cs 0.175 0.276 0.149
Cs 0.828 0.240 0.840
Cs 0.722 0.540 0.680
Cs 0.391 0.472 0.332
Cs 0.950 0.540 0.996
Cs 0.509 0.748 0.505
Cs 0.343 0.241 0.839
Cs 0.477 0.253 0.546
Cs 0.329 0.763 0.841
Cs 0.112 0.954 0.665
Cs 0.790 0.055 0.292
Cs 0.541 0.960 0.033
Na 0.821 0.768 0.839
Na 0.662 0.309 0.134
Na 0.676 0.699 0.199
Nb 0.988 0.995 0.013
Nb 0.340 0.010 0.320
V 0.175 0.499 0.673
V 0.654 0.995 0.686
As 0.504 0.497 0.000
P 0.835 0.504 0.321
O 0.367 0.526 0.689
O 0.017 0.474 0.321
O 0.637 0.577 0.903
O 0.183 0.546 0.555
O 0.797 0.682 0.329
O 0.307 0.534 0.998
O 0.804 0.446 0.226
O 0.867 0.855 0.102
O 0.130 0.305 0.689
O 0.720 0.419 0.408
O 0.905 0.195 0.040
O 0.029 0.609 0.754
O 0.784 0.870 0.608
O 0.427 0.813 0.286
O 0.204 0.988 0.018
O 0.458 0.977 0.673
O 0.131 0.022 0.301
O 0.982 0.938 0.891
O 0.315 0.037 0.449
O 0.533 0.302 0.001
O 0.649 0.951 0.803
O 0.471 0.160 0.244
O 0.541 0.565 0.102
O 0.714 0.186 0.663
Cs has 5 to 8 O at 2.82–3.50 Å (uncounted ones from 3.48); Na has 4 or 5 O at 2.27–2.50 Å; Nb has 4 O at 1.84–1.86 Å; V has 4 O at 1.71–1.73 Å; As has 4 O at 1.69–1.70 Å; P has 4 O at 1.54–1.55 Å.
Volume 21.01 Å³/atom. Energy +1.2 meV/atom.
By those neighbours, the Cs polyhedra share corners, edges and faces with one another and form a three-dimensional network; the Na polyhedra share edges with one another and form isolated groups; no two Nb share an anion; no two V share an anion; no two As share an anion; no two P share an anion. All the bonds between cations and anions together form a three-dimensional network.

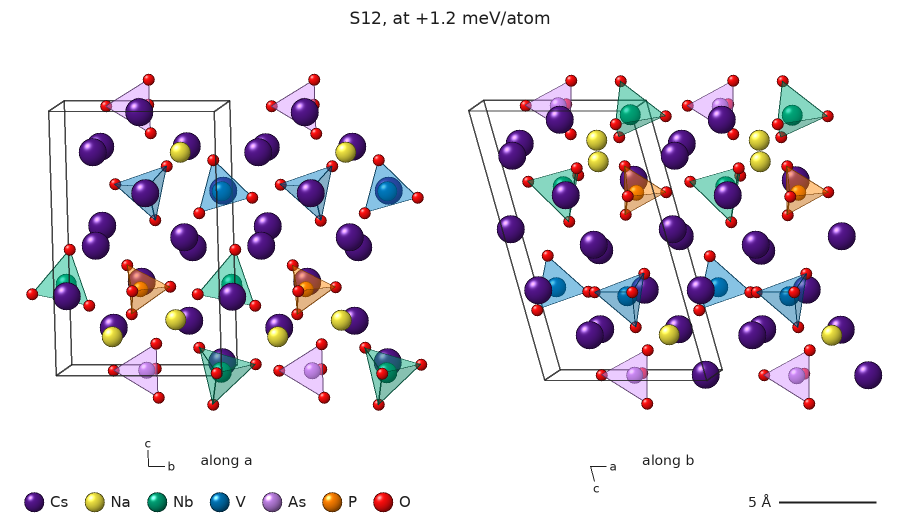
S12, at +1.2 meV/atom, seen along a (left) and along b (right), with its conventional cell outlined. Polyhedra are drawn round Nb, V, As and P, and the bonds of Cs and Na are left out.

S13, with 48 atoms in the cell that was calculated:
P1; a 8.441, b 8.664, c 14.314, α 89.3, β 74.2, γ 88.4
Cs 0.596 0.513 0.817
Cs 0.069 0.496 0.869
Cs 0.712 0.210 0.994
Cs 0.972 0.727 0.657
Cs 0.595 0.012 0.785
Cs 0.926 0.489 0.172
Cs 0.746 0.983 0.503
Cs 0.415 0.496 0.168
Cs 0.125 0.206 0.359
Cs 0.308 0.768 0.000
Cs 0.915 0.005 0.167
Cs 0.089 0.990 0.831
Cs 0.753 0.528 0.475
Cs 0.374 0.299 0.618
Cs 0.526 0.805 0.316
Na 0.262 0.950 0.528
Na 0.401 0.026 0.146
Na 0.248 0.561 0.463
Nb 0.923 0.260 0.647
Nb 0.569 0.244 0.339
V 0.762 0.744 0.998
V 0.088 0.749 0.327
As 0.240 0.241 0.022
P 0.420 0.762 0.654
O 0.054 0.412 0.574
O 0.379 0.696 0.564
O 0.377 0.097 0.973
O 0.955 0.769 0.014
O 0.720 0.552 0.012
O 0.715 0.275 0.630
O 0.618 0.850 0.083
O 0.013 0.066 0.612
O 0.205 0.228 0.144
O 0.767 0.797 0.880
O 0.786 0.237 0.342
O 0.117 0.553 0.328
O 0.886 0.787 0.328
O 0.060 0.219 0.994
O 0.130 0.818 0.430
O 0.316 0.416 0.983
O 0.488 0.445 0.366
O 0.219 0.828 0.224
O 0.899 0.282 0.779
O 0.312 0.689 0.748
O 0.386 0.939 0.656
O 0.451 0.109 0.431
O 0.604 0.731 0.649
O 0.557 0.184 0.217
Cs has 4 to 8 O at 2.86–3.70 Å (uncounted ones from 3.51); Na has 5 O at 2.28–2.61 Å; Nb has 4 O at 1.84–1.86 Å; V has 4 O at 1.71–1.73 Å; As has 4 O at 1.69–1.70 Å; P has 4 O at 1.55–1.56 Å.
Volume 20.98 Å³/atom. Energy +1.2 meV/atom.
By those neighbours, the Cs polyhedra share corners, edges and faces with one another and form a three-dimensional network; the Na polyhedra share edges with one another and form isolated groups; no two Nb share an anion; no two V share an anion; no two As share an anion; no two P share an anion. All the bonds between cations and anions together form a three-dimensional network.

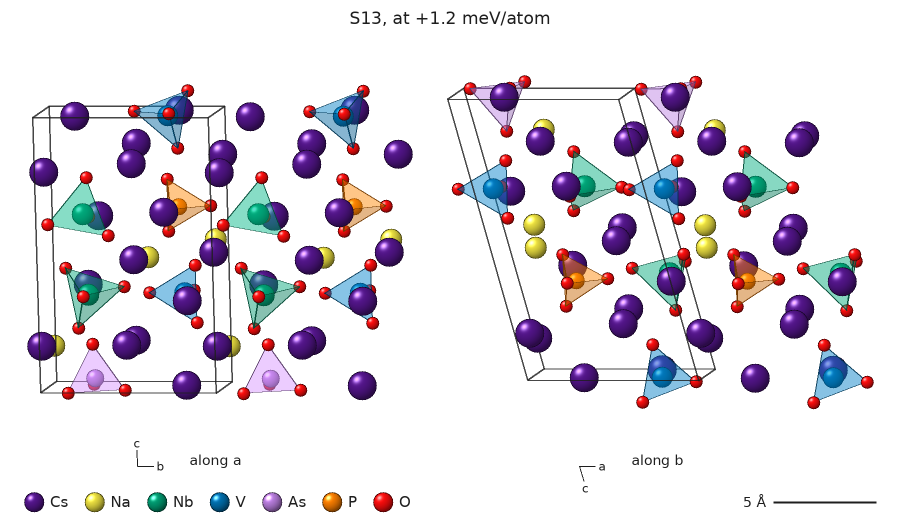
S13, at +1.2 meV/atom, seen along a (left) and along b (right), with its conventional cell outlined. Polyhedra are drawn round Nb, V, As and P, and the bonds of Cs and Na are left out.

S14, with 48 atoms in the cell that was calculated:
P1; a 8.429, b 8.569, c 14.539, α 89.6, β 74.1, γ 89.0
Cs 0.601 0.514 0.792
Cs 0.088 0.511 0.842
Cs 0.296 0.696 0.051
Cs 0.358 0.200 0.669
Cs 0.569 0.983 0.838
Cs 0.908 0.478 0.185
Cs 0.735 0.983 0.493
Cs 0.546 0.789 0.292
Cs 0.699 0.287 0.998
Cs 0.918 0.015 0.158
Cs 0.261 0.511 0.498
Cs 0.049 0.979 0.888
Cs 0.724 0.518 0.499
Cs 0.971 0.804 0.662
Cs 0.129 0.212 0.344
Na 0.269 0.981 0.494
Na 0.414 0.052 0.136
Na 0.430 0.442 0.202
Nb 0.095 0.758 0.323
Nb 0.906 0.257 0.663
V 0.251 0.237 0.003
V 0.741 0.737 0.022
As 0.584 0.252 0.332
P 0.421 0.750 0.657
O 0.387 0.573 0.665
O 0.068 0.145 0.575
O 0.659 0.921 0.053
O 0.047 0.278 0.013
O 0.314 0.321 0.094
O 0.600 0.778 0.663
O 0.279 0.038 0.011
O 0.405 0.811 0.560
O 0.620 0.599 0.096
O 0.365 0.295 0.892
O 0.879 0.762 0.318
O 0.552 0.448 0.334
O 0.781 0.216 0.334
O 0.937 0.726 0.037
O 0.452 0.168 0.428
O 0.758 0.704 0.904
O 0.185 0.560 0.291
O 0.549 0.186 0.230
O 0.297 0.837 0.740
O 0.952 0.467 0.651
O 0.890 0.197 0.788
O 0.101 0.811 0.445
O 0.705 0.230 0.639
O 0.215 0.902 0.237
Cs has 5 to 8 O at 2.82–3.58 Å (uncounted ones from 3.40); Na has 4 or 5 O at 2.21–2.57 Å; Nb has 4 O at 1.84–1.86 Å; V has 4 O at 1.71–1.73 Å; As has 4 O at 1.69–1.70 Å; P has 4 O at 1.55 Å.
Volume 21.04 Å³/atom. Energy +1.3 meV/atom.
By those neighbours, the Cs polyhedra share corners, edges and faces with one another and form a three-dimensional network; the Na polyhedra share edges with one another and form isolated groups; no two Nb share an anion; no two V share an anion; no two As share an anion; no two P share an anion. All the bonds between cations and anions together form a three-dimensional network.

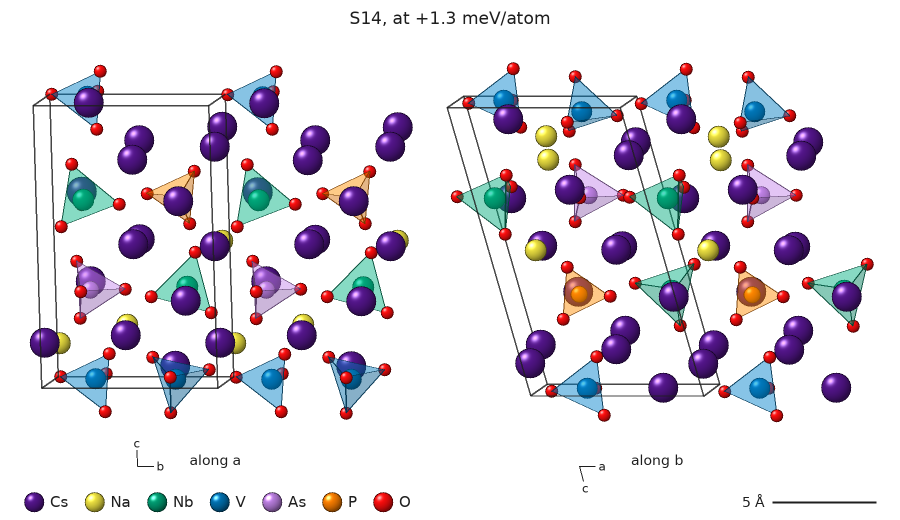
S14, at +1.3 meV/atom, seen along a (left) and along b (right), with its conventional cell outlined. Polyhedra are drawn round Nb, V, As and P, and the bonds of Cs and Na are left out.

S154, with 48 atoms in the cell that was calculated:
P1; a 8.500, b 8.608, c 14.437, α 72.7, β 89.0, γ 89.6
Cs 0.501 0.407 0.180
Cs 0.487 0.908 0.155
Cs 0.800 0.293 0.009
Cs 0.214 0.104 0.334
Cs 0.514 0.078 0.833
Cs 0.000 0.257 0.507
Cs 0.515 0.581 0.834
Cs 0.809 0.856 0.643
Cs 0.192 0.687 0.997
Cs 0.985 0.077 0.833
Cs 0.496 0.756 0.487
Cs 0.997 0.901 0.164
Cs 0.493 0.266 0.514
Cs 0.777 0.590 0.339
Cs 0.198 0.469 0.671
Na 0.040 0.745 0.464
Na 0.987 0.582 0.833
Na 0.994 0.408 0.199
Nb 0.248 0.242 0.004
Nb 0.257 0.918 0.665
V 0.741 0.743 0.004
V 0.748 0.417 0.662
As 0.746 0.091 0.324
P 0.259 0.598 0.346
O 0.559 0.096 0.365
O 0.218 0.521 0.455
O 0.834 0.614 0.105
O 0.217 0.031 0.000
O 0.461 0.278 0.001
O 0.843 0.260 0.329
O 0.159 0.384 0.895
O 0.840 0.921 0.391
O 0.817 0.720 0.898
O 0.157 0.271 0.116
O 0.771 0.217 0.663
O 0.471 0.883 0.663
O 0.225 0.129 0.668
O 0.768 0.941 0.002
O 0.166 0.889 0.555
O 0.543 0.705 0.011
O 0.551 0.460 0.660
O 0.167 0.778 0.776
O 0.741 0.096 0.206
O 0.437 0.577 0.329
O 0.218 0.781 0.321
O 0.842 0.543 0.560
O 0.162 0.517 0.283
O 0.825 0.442 0.766
Cs has 4 to 9 O at 2.84–3.51 Å (uncounted ones from 3.44); Na has 4 or 5 O at 2.23–2.51 Å; Nb has 4 O at 1.84–1.87 Å; V has 4 O at 1.71–1.74 Å; As has 4 O at 1.69–1.70 Å; P has 4 O at 1.55 Å.
Volume 21.01 Å³/atom. Energy +6.0 meV/atom.
By those neighbours, the Cs polyhedra share corners, edges and faces with one another and form a three-dimensional network; no two Na share an anion; no two Nb share an anion; no two V share an anion; no two As share an anion; no two P share an anion. All the bonds between cations and anions together form a three-dimensional network.

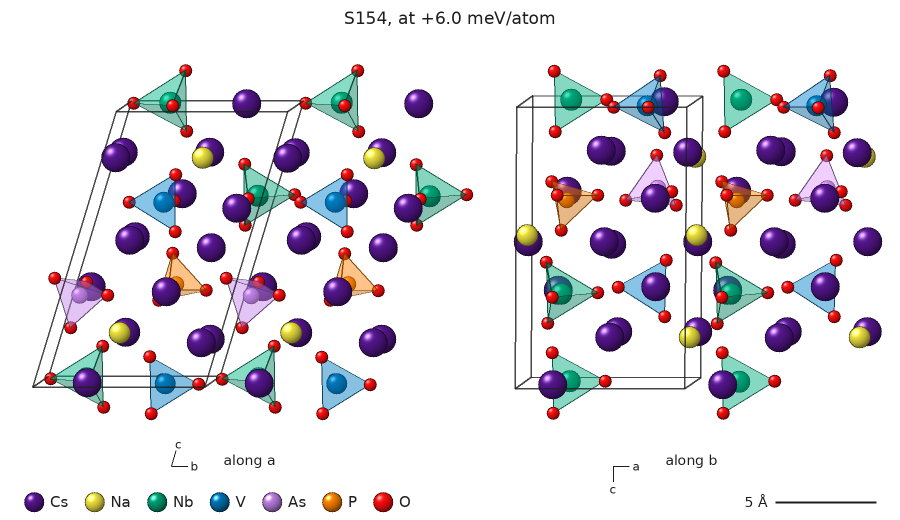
S154, at +6.0 meV/atom, seen along a (left) and along b (right), with its conventional cell outlined. Polyhedra are drawn round Nb, V, As and P, and the bonds of Cs and Na are left out.

S236, with 48 atoms in the cell that was calculated:
P1; a 8.507, b 8.589, c 14.480, α 106.8, β 90.6, γ 90.9
Cs 0.509 0.596 0.177
Cs 0.529 0.087 0.140
Cs 0.811 0.309 0.003
Cs 0.220 0.391 0.322
Cs 0.494 0.909 0.839
Cs 0.990 0.728 0.502
Cs 0.495 0.410 0.838
Cs 0.795 0.533 0.678
Cs 0.198 0.685 0.008
Cs 0.006 0.913 0.837
Cs 0.500 0.266 0.497
Cs 0.007 0.066 0.151
Cs 0.505 0.729 0.510
Cs 0.776 0.957 0.344
Cs 0.198 0.127 0.662
Na 0.991 0.272 0.485
Na 0.009 0.411 0.834
Na 0.955 0.578 0.211
Nb 0.745 0.077 0.667
Nb 0.248 0.908 0.321
V 0.255 0.249 0.001
V 0.751 0.742 0.001
As 0.253 0.587 0.667
P 0.736 0.437 0.331
O 0.559 0.389 0.325
O 0.124 0.087 0.374
O 0.834 0.607 0.902
O 0.234 0.048 0.998
O 0.184 0.272 0.894
O 0.754 0.622 0.341
O 0.154 0.371 0.098
O 0.812 0.400 0.419
O 0.553 0.709 0.998
O 0.453 0.297 0.012
O 0.773 0.863 0.664
O 0.449 0.557 0.674
O 0.226 0.783 0.668
O 0.783 0.937 0.995
O 0.177 0.459 0.563
O 0.832 0.718 0.107
O 0.533 0.114 0.661
O 0.163 0.551 0.763
O 0.818 0.346 0.236
O 0.439 0.929 0.386
O 0.287 0.898 0.195
O 0.845 0.122 0.563
O 0.144 0.717 0.322
O 0.828 0.211 0.782
Cs has 4 to 8 O at 2.86–3.58 Å (uncounted ones from 3.49); Na has 4 or 5 O at 2.22–2.69 Å; Nb has 4 O at 1.83–1.86 Å; V has 4 O at 1.71–1.74 Å; As has 4 O at 1.69–1.70 Å; P has 4 O at 1.55 Å.
Volume 21.09 Å³/atom. Energy +7.4 meV/atom.
By those neighbours, the Cs polyhedra share corners, edges and faces with one another and form a three-dimensional network; no two Na share an anion; no two Nb share an anion; no two V share an anion; no two As share an anion; no two P share an anion. All the bonds between cations and anions together form a three-dimensional network.

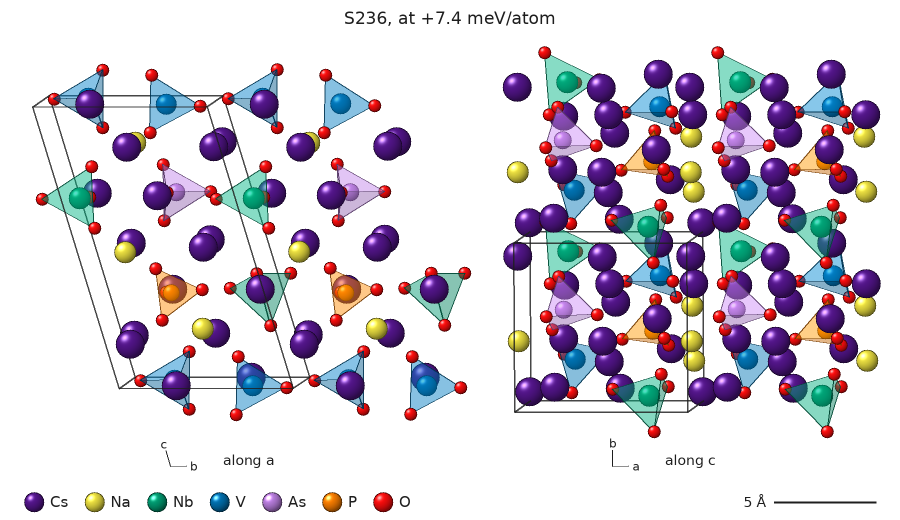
S236, at +7.4 meV/atom, seen along a (left) and along c (right), with its conventional cell outlined. Polyhedra are drawn round Nb, V, As and P, and the bonds of Cs and Na are left out.

S267, with 48 atoms in the cell that was calculated:
P1; a 8.542, b 8.572, c 14.472, α 90.0, β 72.9, γ 89.1
Cs 0.583 0.499 0.833
Cs 0.107 0.517 0.841
Cs 0.706 0.196 0.992
Cs 0.880 0.796 0.679
Cs 0.916 0.486 0.172
Cs 0.744 0.981 0.483
Cs 0.416 0.483 0.173
Cs 0.125 0.197 0.363
Cs 0.294 0.796 0.016
Cs 0.916 0.008 0.169
Cs 0.239 0.521 0.516
Cs 0.105 0.015 0.830
Cs 0.747 0.522 0.474
Cs 0.458 0.235 0.654
Cs 0.521 0.798 0.329
Na 0.260 0.967 0.536
Na 0.415 0.013 0.170
Na 0.564 0.000 0.821
Nb 0.924 0.260 0.664
Nb 0.751 0.746 0.000
V 0.087 0.748 0.334
V 0.581 0.248 0.336
As 0.245 0.258 0.999
P 0.406 0.751 0.653
O 0.928 0.468 0.697
O 0.467 0.781 0.543
O 0.370 0.184 0.894
O 0.968 0.791 0.987
O 0.727 0.533 0.005
O 0.854 0.250 0.556
O 0.620 0.835 0.113
O 0.132 0.170 0.637
O 0.284 0.166 0.094
O 0.685 0.822 0.897
O 0.783 0.226 0.334
O 0.122 0.551 0.338
O 0.893 0.774 0.324
O 0.047 0.233 0.002
O 0.102 0.836 0.439
O 0.278 0.452 0.005
O 0.533 0.444 0.348
O 0.225 0.829 0.235
O 0.780 0.157 0.766
O 0.447 0.581 0.673
O 0.217 0.776 0.684
O 0.457 0.144 0.431
O 0.485 0.867 0.707
O 0.561 0.183 0.228
Cs has 4 to 8 O at 2.82–3.68 Å (uncounted ones from 3.45); Na has 4 or 5 O at 2.21–2.63 Å; Nb has 4 O at 1.84–1.86 Å; V has 4 O at 1.71–1.74 Å; As has 4 O at 1.69–1.70 Å; P has 4 O at 1.55 Å.
Volume 21.10 Å³/atom. Energy +8.0 meV/atom.
By those neighbours, the Cs polyhedra share corners, edges and faces with one another and form a three-dimensional network; no two Na share an anion; no two Nb share an anion; no two V share an anion; no two As share an anion; no two P share an anion. All the bonds between cations and anions together form a three-dimensional network.

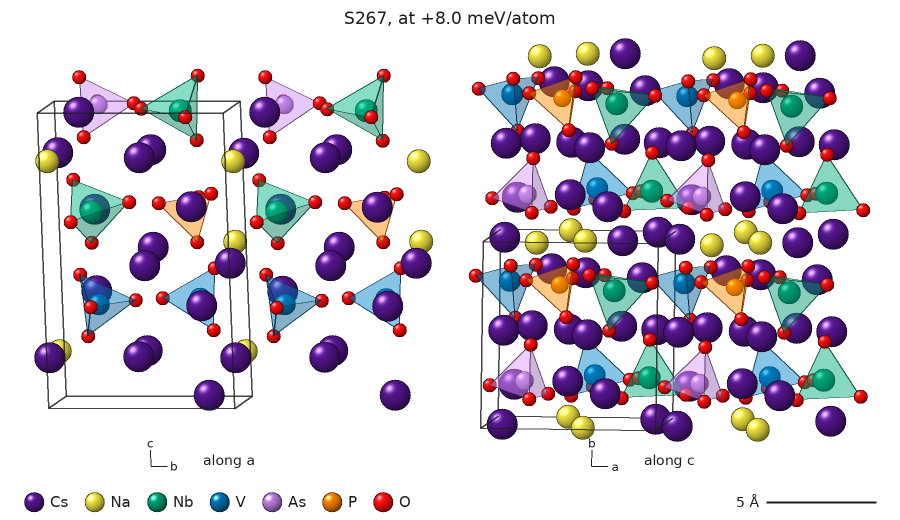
S267, at +8.0 meV/atom, seen along a (left) and along c (right), with its conventional cell outlined. Polyhedra are drawn round Nb, V, As and P, and the bonds of Cs and Na are left out.

S296, with 48 atoms in the cell that was calculated:
P1; a 8.600, b 10.439, c 12.722, α 76.4, β 89.9, γ 65.9
Cs 0.919 0.201 0.842
Cs 0.563 0.905 0.673
Cs 0.331 0.861 0.915
Cs 0.942 0.576 0.784
Cs 0.717 0.573 0.513
Cs 0.579 0.910 0.179
Cs 0.225 0.565 0.019
Cs 0.957 0.526 0.260
Cs 0.683 0.289 0.083
Cs 0.415 0.215 0.842
Cs 0.412 0.221 0.350
Cs 0.239 0.544 0.532
Cs 0.737 0.188 0.579
Cs 0.246 0.931 0.450
Cs 0.051 0.890 0.191
Na 0.734 0.620 0.998
Na 0.897 0.226 0.346
Na 0.108 0.835 0.710
Nb 0.157 0.229 0.094
Nb 0.479 0.570 0.265
V 0.823 0.884 0.440
V 0.152 0.223 0.600
As 0.472 0.556 0.758
P 0.818 0.883 0.949
O 0.582 0.408 0.711
O 0.957 0.868 0.869
O 0.887 0.755 0.053
O 0.616 0.908 0.449
O 0.415 0.708 0.655
O 0.047 0.359 0.661
O 0.661 0.875 0.896
O 0.589 0.560 0.863
O 0.190 0.083 0.026
O 0.553 0.609 0.128
O 0.645 0.405 0.358
O 0.283 0.555 0.796
O 0.985 0.403 0.015
O 0.761 0.028 0.981
O 0.283 0.543 0.253
O 0.361 0.247 0.104
O 0.924 0.742 0.383
O 0.358 0.209 0.587
O 0.157 0.061 0.678
O 0.097 0.179 0.232
O 0.824 0.040 0.356
O 0.433 0.725 0.324
O 0.048 0.264 0.473
O 0.924 0.848 0.569
Cs has 5 to 8 O at 2.85–3.51 Å (uncounted ones from 3.51); Na has 4 or 5 O at 2.22–2.63 Å; Nb has 4 O at 1.84–1.86 Å; V has 4 O at 1.71–1.74 Å; As has 4 O at 1.69–1.70 Å; P has 4 O at 1.55 Å.
Volume 20.98 Å³/atom. Energy +8.3 meV/atom.
By those neighbours, the Cs polyhedra share corners, edges and faces with one another and form a three-dimensional network; no two Na share an anion; no two Nb share an anion; no two V share an anion; no two As share an anion; no two P share an anion. All the bonds between cations and anions together form a three-dimensional network.

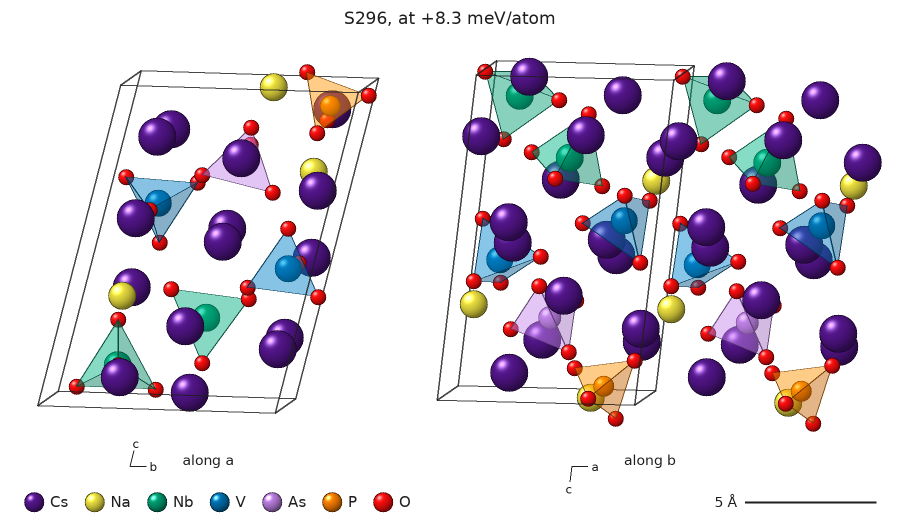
S296, at +8.3 meV/atom, seen along a (left) and along b (right), with its conventional cell outlined. Polyhedra are drawn round Nb, V, As and P, and the bonds of Cs and Na are left out.

